# Carrier masses: Zr5Se4Xe12N24Cl12, polymorph S41

The bands are VASP's, in r²SCAN, with a Hubbard U where the polymorph has one.

The nominal charges in Zr5Se4Xe12N24Cl12 are Zr +4, Se +4, Xe +4, N -3 and Cl -1.

## Carrier masses of Zr5Se4Xe12N24Cl12 (S41)

The values are those of state S41, which stands for the polymorph.

### The bands

The cell, in Å, is the one relaxed in r²SCAN+rVV10, with 57 atoms. Tensors below are in its Cartesian frame, directions in square brackets are the nearest short multiples of its vectors, within 8°, and k-points are fractions of its reciprocal vectors.

```
   10.4466    -0.0047    -0.0174
    1.1680    13.2918     0.0189
    3.1538     2.5657    13.0742
```

The density was found in r²SCAN without spin–orbit coupling, in VASP, with plane waves to 500 eV on a 3×2×2 mesh. rVV10, which serves the forces, is left out.

VASP printed these iterations, with the energy, its change and the residuals:

```
       N       E                     dE             d eps       ncg     rms          rms(c)
DAV:   1    -0.799075569050E+03   -0.79908E+03   -0.12286E+01  4325   0.119E+01    0.392E+00
DAV:   2    -0.798798157884E+03    0.27741E+00   -0.80032E-01  4990   0.265E+00    0.240E+00
DAV:   3    -0.798796842003E+03    0.13159E-02   -0.17304E-01  5270   0.101E+00    0.122E+00
DAV:   4    -0.798795878683E+03    0.96332E-03   -0.33686E-02  5430   0.483E-01    0.262E-01
DAV:   5    -0.798795466585E+03    0.41210E-03   -0.85203E-03  5060   0.213E-01    0.130E-01
DAV:   6    -0.798795184397E+03    0.28219E-03   -0.12405E-03  4580   0.918E-02    0.744E-02
DAV:   7    -0.798794849921E+03    0.33448E-03   -0.42356E-04  4380   0.739E-02    0.187E-02
DAV:   8    -0.798794789045E+03    0.60876E-04   -0.32666E-04  3430   0.394E-02    0.199E-02
DAV:   9    -0.798794751937E+03    0.37108E-04   -0.69828E-05  2580   0.365E-02    0.812E-03
DAV:  10    -0.798794726068E+03    0.25869E-04   -0.99176E-05  2480   0.396E-02    0.608E-03
DAV:  11    -0.798794737105E+03   -0.11037E-04   -0.11830E-04  2450   0.308E-02    0.828E-03
DAV:  12    -0.798794739526E+03   -0.24213E-05   -0.29632E-05  2220   0.241E-02
   1 F= -.79879474E+03 E0= -.79879474E+03  d E =-.424269E-46
```

Transport needs the bands' slopes within a few kT of each edge, which a uniform mesh smooths over where a valley is narrow. So the levels were found on a 4×4×4 mesh. No band bends sharply enough near an edge to need a finer spacing there. The mesh has 36 distinct k-points. 22 valence and 7 conduction bands come within 1.2 eV of the edges, and BoltzTraP2 fitted each by a Fourier series that reaches 97 Å in real space. The density, the levels and the fit took 5091 s on 60 CPUs (AMD EPYC).

These are the levels in eV that VASP returned at those k-points, beginning with the nearest to either edge. V1 is the highest valence level and C1 the lowest conduction level.

| k | V3 | V2 | V1 | C1 | C2 | C3 |
| --- | --- | --- | --- | --- | --- | --- |
| (0.5, 0, 0.5) | −1.8759 | −1.8350 | −1.6629 | 0.4658 | 0.9875 | 1.1400 |
| (0.5, 0.25, 0.5) | −1.8781 | −1.8350 | −1.6647 | 0.4659 | 0.9819 | 1.1422 |
| (0.5, 0, 0.25) | −1.8786 | −1.8316 | −1.6716 | 0.4660 | 0.9878 | 1.1399 |
| (0.5, 0.5, 0.5) | −1.8798 | −1.8354 | −1.6664 | 0.4660 | 0.9765 | 1.1443 |
| (0.5, 0.25, 0.25) | −1.8811 | −1.8313 | −1.6734 | 0.4661 | 0.9821 | 1.1421 |
| (0.5, 0.25, −0.25) | −1.8801 | −1.8320 | −1.6732 | 0.4661 | 0.9821 | 1.1419 |
| (0.5, 0, 0) | −1.8812 | −1.8282 | −1.6805 | 0.4662 | 0.9881 | 1.1397 |
| (0.5, 0.25, 0) | −1.8830 | −1.8283 | −1.6822 | 0.4663 | 0.9824 | 1.1416 |
| (0.5, 0.5, 0.25) | −1.8823 | −1.8320 | −1.6751 | 0.4663 | 0.9768 | 1.1438 |
| (0.5, 0.5, 0) | −1.8847 | −1.8286 | −1.6840 | 0.4665 | 0.9770 | 1.1434 |
| (0.25, 0, 0.25) | −1.8505 | −1.8095 | −1.6846 | 0.5200 | 0.9134 | 1.2552 |
| (0.25, 0.25, 0.25) | −1.8493 | −1.8125 | −1.6855 | 0.5201 | 0.9111 | 1.2534 |
| (0.25, −0.25, 0.25) | −1.8543 | −1.8080 | −1.6869 | 0.5202 | 0.9062 | 1.2604 |
| (0.25, 0.5, 0.25) | −1.8531 | −1.8110 | −1.6878 | 0.5203 | 0.9040 | 1.2586 |
| (0.25, 0, 0) | −1.8499 | −1.8087 | −1.6938 | 0.5203 | 0.9134 | 1.2553 |
| (0.25, 0, 0.5) | −1.8541 | −1.8069 | −1.6944 | 0.5208 | 0.9130 | 1.2549 |
| (0.25, 0.25, 0) | −1.8489 | −1.8112 | −1.6948 | 0.5205 | 0.9112 | 1.2532 |
| (0.25, 0.25, 0.5) | −1.8527 | −1.8101 | −1.6952 | 0.5209 | 0.9107 | 1.2532 |
| (0.25, −0.25, 0) | −1.8535 | −1.8073 | −1.6961 | 0.5205 | 0.9062 | 1.2606 |
| (0.25, −0.25, 0.5) | −1.8580 | −1.8055 | −1.6967 | 0.5210 | 0.9058 | 1.2603 |
| (0.25, 0.5, 0) | −1.8525 | −1.8098 | −1.6971 | 0.5206 | 0.9040 | 1.2585 |
| (0.25, 0.5, 0.5) | −1.8565 | −1.8087 | −1.6976 | 0.5211 | 0.9035 | 1.2586 |
| (0.25, 0, −0.25) | −1.8538 | −1.8058 | −1.7039 | 0.5211 | 0.9130 | 1.2550 |
| (0.25, 0.25, −0.25) | −1.8525 | −1.8085 | −1.7047 | 0.5212 | 0.9107 | 1.2530 |
| (0.25, −0.25, −0.25) | −1.8575 | −1.8044 | −1.7063 | 0.5213 | 0.9058 | 1.2605 |
| (0.25, 0.5, −0.25) | −1.8562 | −1.8072 | −1.7071 | 0.5214 | 0.9036 | 1.2585 |
| (0, 0, 0) | −1.8162 | −1.7869 | −1.7104 | 0.5730 | 0.8798 | 1.3836 |
| (0, 0.25, 0) | −1.8164 | −1.7885 | −1.7120 | 0.5730 | 0.8751 | 1.3870 |
| (0, 0.5, 0) | −1.8165 | −1.7902 | −1.7136 | 0.5731 | 0.8705 | 1.3912 |
| (0, 0, 0.25) | −1.8149 | −1.7885 | −1.7208 | 0.5738 | 0.8795 | 1.3837 |
| (0, 0.25, −0.25) | −1.8155 | −1.7896 | −1.7224 | 0.5738 | 0.8749 | 1.3870 |
| (0, 0.25, 0.25) | −1.8149 | −1.7905 | −1.7225 | 0.5738 | 0.8748 | 1.3871 |
| (0, 0.5, 0.25) | −1.8153 | −1.7918 | −1.7241 | 0.5739 | 0.8702 | 1.3913 |
| (0, 0, 0.5) | −1.8128 | −1.7910 | −1.7312 | 0.5746 | 0.8793 | 1.3838 |
| (0, 0.25, 0.5) | −1.8133 | −1.7925 | −1.7329 | 0.5746 | 0.8746 | 1.3871 |
| (0, 0.5, 0.5) | −1.8134 | −1.7943 | −1.7346 | 0.5747 | 0.8699 | 1.3913 |

BoltzTraP2 returned −1.6629 eV for the valence band's top and 0.4659 eV for the conduction band's bottom. Their difference is a gap of 2.129 eV, against 2.166 eV in the run that relaxed the cell, which had rVV10 and other settings. A semilocal gap is too narrow, and a hybrid functional widens it by mixing in exact exchange. In separate runs in our DFT code, the dielectric-dependent hybrid of r²SCAN made this state's gap 2.372 eV wider than r²SCAN did, so for transport the two sides were moved that much further apart. That matters only for carriers that heat excites across it, and leaves the masses as they are.

A series can swing between its points, so 24 further k-points beside the edges were calculated and kept out of the fit:

| k | V1 calculated | V1 fitted | C1 calculated | C1 fitted |
| --- | --- | --- | --- | --- |
| (−0.493, −0.018, −0.011) | −1.6804 | −1.6805 | 0.4662 | 0.4663 |
| (0.461, −0.013, 0.028) | −1.6803 | −1.6803 | 0.4678 | 0.4679 |
| (0.476, 0.048, −0.071) | −1.6804 | −1.6804 | 0.4668 | 0.4669 |
| (0.398, 0.088, 0.057) | −1.6806 | −1.6805 | 0.4768 | 0.4771 |
| (−0.493, −0.018, 0.239) | −1.6726 | −1.6726 | 0.4660 | 0.4661 |
| (0.461, −0.013, 0.278) | −1.6685 | −1.6686 | 0.4675 | 0.4675 |
| (0.476, 0.048, 0.179) | −1.6744 | −1.6744 | 0.4666 | 0.4667 |
| (0.398, 0.088, 0.307) | −1.6683 | −1.6684 | 0.4765 | 0.4768 |
| (−0.493, −0.018, 0.489) | −1.6630 | −1.6630 | 0.4658 | 0.4659 |
| (0.461, −0.013, −0.472) | −1.6643 | −1.6644 | 0.4674 | 0.4675 |
| (0.476, 0.048, 0.429) | −1.6635 | −1.6636 | 0.4664 | 0.4665 |
| (0.398, 0.088, −0.443) | −1.6712 | −1.6713 | 0.4768 | 0.4771 |
| (−0.493, 0.232, 0.239) | −1.6743 | −1.6743 | 0.4662 | 0.4662 |
| (0.461, 0.237, 0.278) | −1.6700 | −1.6701 | 0.4676 | 0.4676 |
| (0.476, 0.298, 0.179) | −1.6766 | −1.6765 | 0.4668 | 0.4668 |
| (0.398, 0.338, 0.307) | −1.6706 | −1.6705 | 0.4767 | 0.4769 |
| (−0.493, 0.232, 0.489) | −1.6646 | −1.6646 | 0.4659 | 0.4660 |
| (0.461, 0.237, −0.472) | −1.6657 | −1.6658 | 0.4675 | 0.4676 |
| (0.476, 0.298, 0.429) | −1.6657 | −1.6657 | 0.4666 | 0.4666 |
| (0.398, 0.338, −0.443) | −1.6734 | −1.6735 | 0.4770 | 0.4773 |
| (−0.493, 0.482, 0.489) | −1.6665 | −1.6665 | 0.4661 | 0.4661 |
| (0.461, 0.487, −0.472) | −1.6678 | −1.6678 | 0.4677 | 0.4678 |
| (0.476, −0.452, 0.429) | −1.6670 | −1.6669 | 0.4666 | 0.4667 |
| (0.398, −0.412, −0.443) | −1.6746 | −1.6746 | 0.4771 | 0.4773 |

Over all the bands, weighted by how near each level is to its edge, the root mean square miss is 0.2 meV. The series doesn't overshoot the calculated edges.

### Valleys and band edges

A valley is a minimum of a band's distance from the gap. Minima with a barrier of under 15 meV between them count as one valley, which is placed at a point of symmetry if it holds one, and its depth is that of its lowest point. These lie within 0.3 eV of their edge. Copies are those that symmetry makes, less any that are joined in that way, and more copies or bands hold more carriers at the same energy.

| Carriers | k | Depth (eV) | Copies | Bands |
| --- | --- | --- | --- | --- |
| holes | (0.5, 0, 0.5) | 0.000 | 1 | 1 |
| holes | (0, 0, 0) | 0.124 | 1 | 1 |
| holes | (0, 0, 0.5) | 0.150 | 1 | 1 |
| electrons | (0.5, 0, 0.5) | 0.000 | 1 | 1 |

The highest valence band is 0.07 eV wide among the calculated points, and the lowest conduction band 0.11 eV.

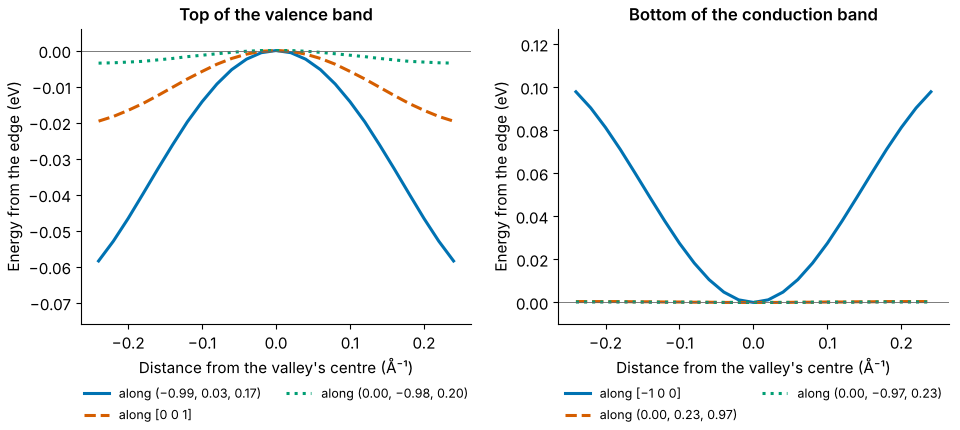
The interpolated bands of Zr5Se4Xe12N24Cl12 (S41) near each edge, in r²SCAN, along the three principal axes of that side's conductivity. Thick lines are the band at the edge, and thin ones any of the next three that come into view. The two panels have their own scales.

The band at the holes' edge, in eV from that edge, through k = (0.5, 0, 0.5):

| Distance (Å⁻¹) | Along (−0.99, 0.03, 0.17) | Along [0 0 1] | Along (0.00, −0.98, 0.20) |
| --- | --- | --- | --- |
| −0.24 | −0.0584 | −0.0196 | −0.0035 |
| −0.22 | −0.0529 | −0.0183 | −0.0034 |
| −0.20 | −0.0466 | −0.0166 | −0.0032 |
| −0.18 | −0.0398 | −0.0147 | −0.0030 |
| −0.16 | −0.0329 | −0.0125 | −0.0026 |
| −0.14 | −0.0262 | −0.0102 | −0.0022 |
| −0.12 | −0.0198 | −0.0079 | −0.0017 |
| −0.10 | −0.0142 | −0.0058 | −0.0013 |
| −0.08 | −0.0093 | −0.0038 | −0.0009 |
| −0.06 | −0.0053 | −0.0022 | −0.0005 |
| −0.04 | −0.0024 | −0.0010 | −0.0002 |
| −0.02 | −0.0006 | −0.0002 | 0.0000 |
| 0.00 | 0.0000 | 0.0000 | 0.0000 |
| 0.02 | −0.0006 | −0.0002 | 0.0000 |
| 0.04 | −0.0024 | −0.0010 | −0.0002 |
| 0.06 | −0.0053 | −0.0022 | −0.0005 |
| 0.08 | −0.0093 | −0.0038 | −0.0009 |
| 0.10 | −0.0142 | −0.0058 | −0.0013 |
| 0.12 | −0.0198 | −0.0079 | −0.0017 |
| 0.14 | −0.0262 | −0.0102 | −0.0022 |
| 0.16 | −0.0329 | −0.0125 | −0.0026 |
| 0.18 | −0.0398 | −0.0147 | −0.0030 |
| 0.20 | −0.0466 | −0.0166 | −0.0032 |
| 0.22 | −0.0529 | −0.0183 | −0.0034 |
| 0.24 | −0.0584 | −0.0196 | −0.0035 |

Its rise is its mean move away from the gap at ±0.04 Å⁻¹, and a parabola has m/mₑ = 3.81 eV Å² × k² over that rise. These masses are the fitted series' at this one point, and the next section's average over all the warm carriers.

| Along | Rise (meV) | Mass (mₑ) |
| --- | --- | --- |
| (−0.99, 0.03, 0.17) | 2.40 | 2.5 |
| [0 0 1] | 1.00 | 6.1 |
| (0.00, −0.98, 0.20) | 0.20 | flat |

The band at the electrons' edge, in eV from that edge, through k = (0.5, 0, 0.5):

| Distance (Å⁻¹) | Along [−1 0 0] | Along (0.00, 0.23, 0.97) | Along (0.00, −0.97, 0.23) |
| --- | --- | --- | --- |
| −0.24 | 0.0978 | 0.0003 | 0.0001 |
| −0.22 | 0.0903 | 0.0003 | 0.0001 |
| −0.20 | 0.0812 | 0.0003 | 0.0001 |
| −0.18 | 0.0710 | 0.0003 | 0.0001 |
| −0.16 | 0.0600 | 0.0002 | 0.0001 |
| −0.14 | 0.0488 | 0.0002 | 0.0000 |
| −0.12 | 0.0378 | 0.0001 | 0.0000 |
| −0.10 | 0.0274 | 0.0001 | 0.0000 |
| −0.08 | 0.0182 | 0.0000 | 0.0000 |
| −0.06 | 0.0105 | 0.0000 | −0.0001 |
| −0.04 | 0.0047 | −0.0001 | −0.0001 |
| −0.02 | 0.0011 | −0.0001 | −0.0001 |
| 0.00 | −0.0001 | −0.0001 | −0.0001 |
| 0.02 | 0.0011 | −0.0001 | −0.0001 |
| 0.04 | 0.0047 | −0.0001 | −0.0001 |
| 0.06 | 0.0105 | 0.0000 | −0.0001 |
| 0.08 | 0.0182 | 0.0000 | 0.0000 |
| 0.10 | 0.0274 | 0.0001 | 0.0000 |
| 0.12 | 0.0378 | 0.0001 | 0.0000 |
| 0.14 | 0.0488 | 0.0002 | 0.0000 |
| 0.16 | 0.0600 | 0.0002 | 0.0001 |
| 0.18 | 0.0710 | 0.0003 | 0.0001 |
| 0.20 | 0.0812 | 0.0003 | 0.0001 |
| 0.22 | 0.0903 | 0.0003 | 0.0001 |
| 0.24 | 0.0978 | 0.0003 | 0.0001 |

Its rises and masses are found in the same way.

| Along | Rise (meV) | Mass (mₑ) |
| --- | --- | --- |
| [−1 0 0] | 4.80 | 1.3 |
| (0.00, 0.23, 0.97) | 0.00 | flat |
| (0.00, −0.97, 0.23) | 0.00 | flat |

### Effective masses

The mass that counts for conduction averages over every valley and band that the carriers occupy. With one time τ between collisions, σ = ne²τ/m, so the calculated σ/τ and n give the tensor 1/m without any knowledge of τ.

For holes at 300 K, BoltzTraP2 returned these densities and conductivities, with σ/τ in 10¹⁶ S/(m s):

| Fermi level into the band (eV) | Holes per cm³ | xx | xy | xz | yy | yz | zz |
| --- | --- | --- | --- | --- | --- | --- | --- |
| −0.270 | 1.12×10¹⁶ | 0.0048 | −0.0001 | −0.0006 | 0.0001 | 0.0002 | 0.0011 |
| −0.250 | 2.42×10¹⁶ | 0.0104 | −0.0003 | −0.0014 | 0.0002 | 0.0005 | 0.0024 |
| −0.230 | 5.25×10¹⁶ | 0.0226 | −0.0006 | −0.0030 | 0.0004 | 0.0010 | 0.0053 |
| −0.210 | 1.14×10¹⁷ | 0.0490 | −0.0012 | −0.0066 | 0.0009 | 0.0023 | 0.0115 |
| −0.190 | 2.46×10¹⁷ | 0.1062 | −0.0026 | −0.0143 | 0.0019 | 0.0049 | 0.0249 |
| −0.170 | 5.34×10¹⁷ | 0.2301 | −0.0056 | −0.0309 | 0.0041 | 0.0106 | 0.0538 |
| −0.150 | 1.16×10¹⁸ | 0.4982 | −0.0122 | −0.0669 | 0.0089 | 0.0229 | 0.1166 |
| −0.130 | 2.50×10¹⁸ | 1.0771 | −0.0263 | −0.1444 | 0.0192 | 0.0494 | 0.2518 |
| −0.110 | 5.41×10¹⁸ | 2.3213 | −0.0566 | −0.3109 | 0.0413 | 0.1063 | 0.5421 |
| −0.090 | 1.16×10¹⁹ | 4.9699 | −0.1209 | −0.6639 | 0.0881 | 0.2271 | 1.1579 |
| −0.070 | 2.48×10¹⁹ | 10.4926 | −0.2541 | −1.3940 | 0.1850 | 0.4771 | 2.4322 |
| −0.050 | 5.18×10¹⁹ | 21.5229 | −0.5165 | −2.8275 | 0.3747 | 0.9688 | 4.9381 |

Between those rows, the 1.0×10¹⁷ holes per cm³ of a net doping of 10¹⁷ have this σ/τ, in the same unit:

```
    0.043106    -0.001053    -0.005787
   -0.001053     0.000769     0.001979
   -0.005787     0.001979     0.010088
```

Dividing by ne²/mₑ = 0.2818, also in that unit, gives 1/m in 1/mₑ:

```
    0.15297    -0.00374    -0.02054
   -0.00374     0.00273     0.00702
   -0.02054     0.00702     0.03580
```

Its principal masses are 6.4 along (0.99, −0.03, −0.17), 30 along [0 0 1] and over 30 along (0.00, 0.98, −0.20). The conductivity mass of grains side by side is their harmonic mean, 15.7 mₑ. The Fermi level lies 0.213 eV from the edge, inside the gap, where one parabolic band of free electrons would hold 6.54×10¹⁵ per cm³. The density-of-states mass is therefore (1.00×10¹⁷/6.54×10¹⁵)^(2/3) = 6.16 mₑ.

With four different tenths of the k-points left out of the fit, though never the two at the edges, the conductivity mass is 15.70, 15.65, 15.67 and 15.73. Its largest change, 0.062 mₑ, is taken as the error from the sampling.

For electrons at 300 K, BoltzTraP2 returned these densities and conductivities, with σ/τ in 10¹⁶ S/(m s):

| Fermi level into the band (eV) | Electrons per cm³ | xx | xy | xz | yy | yz | zz |
| --- | --- | --- | --- | --- | --- | --- | --- |
| −0.260 | 1.39×10¹⁶ | 0.0219 | 0.0000 | 0.0000 | 0.0000 | 0.0000 | 0.0000 |
| −0.240 | 3.02×10¹⁶ | 0.0474 | 0.0000 | −0.0001 | 0.0000 | 0.0000 | 0.0000 |
| −0.220 | 6.54×10¹⁶ | 0.1027 | 0.0000 | −0.0002 | 0.0000 | 0.0000 | 0.0000 |
| −0.200 | 1.42×10¹⁷ | 0.2225 | −0.0001 | −0.0004 | 0.0000 | 0.0000 | 0.0000 |
| −0.180 | 3.07×10¹⁷ | 0.4821 | −0.0002 | −0.0008 | 0.0000 | 0.0000 | 0.0001 |
| −0.160 | 6.65×10¹⁷ | 1.0440 | −0.0005 | −0.0018 | 0.0000 | 0.0000 | 0.0001 |
| −0.140 | 1.44×10¹⁸ | 2.2587 | −0.0010 | −0.0039 | 0.0001 | 0.0000 | 0.0002 |
| −0.120 | 3.11×10¹⁸ | 4.8754 | −0.0022 | −0.0085 | 0.0001 | 0.0001 | 0.0005 |
| −0.100 | 6.69×10¹⁸ | 10.4723 | −0.0048 | −0.0182 | 0.0002 | 0.0002 | 0.0012 |
| −0.080 | 1.43×10¹⁹ | 22.2633 | −0.0103 | −0.0386 | 0.0005 | 0.0005 | 0.0024 |
| −0.060 | 2.99×10¹⁹ | 46.3294 | −0.0214 | −0.0803 | 0.0010 | 0.0010 | 0.0051 |
| −0.040 | 6.07×10¹⁹ | 92.4368 | −0.0426 | −0.1600 | 0.0020 | 0.0020 | 0.0101 |

Between those rows, the 1.0×10¹⁷ electrons per cm³ of a net doping of 10¹⁷ have this σ/τ, in the same unit:

```
    0.157080    -0.000072    -0.000273
   -0.000072     0.000004     0.000003
   -0.000273     0.000003     0.000017
```

Dividing by ne²/mₑ = 0.2818, also in that unit, gives 1/m in 1/mₑ:

```
    0.55743    -0.00026    -0.00097
   -0.00026     0.00001     0.00001
   -0.00097     0.00001     0.00006
```

Its principal masses are 1.8 along [1 0 0], over 30 along (0.00, 0.23, 0.97) and over 30 along (0.00, 0.97, −0.23). The conductivity mass of grains side by side is their harmonic mean, 5.38 mₑ. The Fermi level lies 0.209 eV from the edge, inside the gap, where one parabolic band of free electrons would hold 7.73×10¹⁵ per cm³. The density-of-states mass is therefore (1.00×10¹⁷/7.73×10¹⁵)^(2/3) = 5.51 mₑ.

With four different tenths of the k-points left out of the fit, though never the two at the edges, the conductivity mass is 5.388, 5.391, 5.416 and 5.387. Its largest change, 0.035 mₑ, is taken as the error from the sampling. BoltzTraP2's four fits and sums, for both carriers, took 13 s on 4 CPUs (AMD EPYC).

Hotter carriers reach further from the edge, where a band is no longer a parabola and other valleys begin:

| Carriers | T (K) | Lightest | Middle | Heaviest | Conductivity mass | Density-of-states mass |
| --- | --- | --- | --- | --- | --- | --- |
| holes | 300 | 6.38 | 29.8 | over 30 | 15.7 | 6.16 |
| holes | 600 | 11.5 | over 30 | over 30 | 29.1 | 4.64 |
| holes | 900 | 16.6 | over 30 | over 30 | over 30 | 3.90 |
| electrons | 300 | 1.79 | over 30 | over 30 | 5.38 | 5.51 |
| electrons | 600 | 2.79 | over 30 | over 30 | 8.38 | 3.65 |
| electrons | 900 | 3.94 | over 30 | over 30 | 11.8 | 2.82 |

### The undoped crystal

A band holds carriers as N = 2(m kT/2πħ²)^(3/2) levels at its edge would, with m the density-of-states mass above. Heat then excites nᵢ = √(N_c N_v) exp(−E_g/2kT) of each kind. The gap is 2.129 + 2.372 = 4.501 eV, with the correction from the dielectric-dependent hybrid of r²SCAN, and is kept at its value for atoms at rest. Hybrids differ in how much exact exchange they mix in, and so in the gap. In the calculation of this polymorph's optics, HSE06 widens it by 2.710 − 2.166 = 0.544 eV. That would multiply nᵢ at 300 K by exp((2.372 − 0.544) eV/2kT), which is about 2.3×10¹⁵, and shows how uncertain nᵢ is.

| T (K) | N_c (per cm³) | N_v (per cm³) | E_g/2kT | nᵢ (per cm³) | Fermi level above the valence top (eV) |
| --- | --- | --- | --- | --- | --- |
| 300 | 3.24×10²⁰ | 3.83×10²⁰ | 87.05 | 5.52×10⁻¹⁸ | 2.253 |
| 600 | 4.96×10²⁰ | 7.09×10²⁰ | 43.53 | 74.2 | 2.260 |
| 900 | 6.17×10²⁰ | 1.00×10²¹ | 29.02 | 1.97×10⁸ | 2.269 |

### Limits

A mass's error bar is its largest change when a tenth of the k-points is left out of the fit. That covers the sampling alone, and not the functional or the model. The calculation of S41's vibrations gave no static permittivity, so its carriers' coupling to them isn't given. Spin–orbit coupling is left out of S41, though heavy elements make up much of a band edge in the run that relaxed the cell, so that side's mass is uncertain. No Boltzmann mobility is given for holes. The holes' conductivity mass is over 3 electron masses, so they would go only about an atomic spacing between collisions, and band transport doesn't describe them. No Boltzmann mobility is given for electrons. The electrons' conductivity mass is over 3 electron masses, so they would go only about an atomic spacing between collisions, and band transport doesn't describe them. Whether the crystal can be doped is a question for its defects.
